# Valence photoemission: Mg3TeI10, polymorph S1

The nominal charges in Mg3TeI10 are Mg +2, Te +4 and I -1.

An X-ray ejects a valence electron from close to a nucleus, where its orbital is much as in the free atom. So the spectrum is the density of filled states, with each element's s, p, d and f parts weighted by that atomic shell's cross-section: I(E) = Σ (σ/s) × D(E), with s the share that is explained below. The weights fall at different rates as the photons harden, so two photon energies tell the orbitals apart.

The states are from r²SCAN, at a cutoff of 500 eV, on the structure that r²SCAN+rVV10 relaxed, and are repeated in LAK, a meta-GGA of another design, for an error bar. Their energies are Kohn–Sham levels, which put localised bands at too small a binding energy. Spin–orbit splitting, satellites, lifetimes and the angle of emission are left out. Spectra are broadened to 0.6 eV at half height.

A cross-section is for a whole electron, while D(E) counts only the part of each state that lies inside the atoms' spheres. So each cross-section is divided by the share of the free atom's orbital that lies inside the same sphere. That is rough where the share is small, as for a cation's empty outer shells.

Nothing bound by more than 34 eV is shown.

Polymorph S1 has the space group P-1 and 28 atoms in its cell.

For reference, MgI2 and TeI4 are relaxed in the same way and put through the same calculation. They made up the lowest mixture of competing phases at 0 K in the learned potential of the structure search. DFT may favour another mixture, so a sample that split could hold other phases, with other spectra.

The cross-sections are calculated for free atoms in their ground configurations, in the Hartree–Fock–Slater model, without relativity. For each electron of a shell l they are σ = (4π²αω/3)[l R(l − 1)² + (l + 1) R(l + 1)²]/(2l + 1), with R the radial dipole integral to the continuum. Each orbital is given the cross-section of the element's outermost shell of that kind. Where the filled s or p shell beneath is in the valence too, states within 6 eV of that deep band's peak are given the deep shell's cross-section instead. A d or f part with no such shell in the valence is mostly the neighbours' tails, and gets no weight.

| Shell | Level in the free atom (eV) | Barns per electron at 1.5 keV | Barns per electron at 6 keV | Radius set for the sphere (Å) | Share inside it |
| --- | --- | --- | --- | --- | --- |
| Mg 3s | -6.9 | 190 | 5.1 | 1.41 | 0.42 |
| Mg 3p | -3.6 | 13.9 | 0.0991 | 1.41 | 0.15 |
| Te 5s | -17.2 | 856 | 59 | 1.38 | 0.789 |
| Te 5p | -8.6 | 640 | 29.5 | 1.38 | 0.585 |
| I 5s | -19.5 | 979 | 67.7 | 1.39 | 0.841 |
| I 5p | -10.0 | 768 | 36.1 | 1.39 | 0.669 |

## Mg3TeI10, polymorph S1

In r²SCAN, on a 4×3×2 mesh, the highest filled level is at 2.1262 eV. The settings and the last cycles are below, and then, as a sample of VASP's projections, those of the highest filled band at the first k-point. The atoms are 6 Mg, 2 Te, 20 I, in that order.

```
ENCUT = 500
ISMEAR = 0
SIGMA = 0.03
METAGGA = R2SCAN
LORBIT = 1
RWIGS = 1.41 1.38 1.39

       N       E                     dE             d eps       ncg     rms          rms(c)
DAV:   8    -0.590073443402E+03   -0.26190E-04   -0.42743E-04  3560   0.469E-02    0.111E-01
DAV:   9    -0.590073434323E+03    0.90791E-05   -0.46120E-05  2050   0.203E-02
   1 F= -.59007343E+03 E0= -.59007343E+03  d E =-.607894E-19

band    82 # energy    2.12619177 # occ.  2.00000000
ion      s     py     pz     px    dxy    dyz    dz2    dxz  x2-y2    tot
    1  0.000  0.000  0.000  0.000  0.000  0.000  0.000  0.000  0.000  0.000
    2  0.000  0.000  0.000  0.000  0.000  0.000  0.000  0.000  0.000  0.000
    3  0.000  0.000  0.000  0.000  0.000  0.000  0.000  0.000  0.000  0.000
    4  0.000  0.000  0.000  0.000  0.000  0.000  0.000  0.000  0.000  0.000
    5  0.000  0.001  0.000  0.000  0.000  0.000  0.000  0.000  0.000  0.001
    6  0.000  0.000  0.000  0.000  0.000  0.000  0.000  0.000  0.000  0.000
    7  0.012  0.006  0.000  0.000  0.000  0.000  0.000  0.000  0.000  0.019
    8  0.012  0.006  0.000  0.000  0.000  0.000  0.000  0.000  0.000  0.019
    9  0.000  0.000  0.004  0.000  0.000  0.000  0.000  0.000  0.000  0.005
   10  0.000  0.002  0.000  0.000  0.000  0.000  0.000  0.000  0.000  0.002
   11  0.000  0.043  0.001  0.003  0.000  0.000  0.000  0.000  0.000  0.048
   12  0.000  0.000  0.004  0.000  0.000  0.000  0.000  0.000  0.000  0.005
   13  0.000  0.041  0.002  0.005  0.000  0.000  0.000  0.000  0.000  0.048
   14  0.000  0.052  0.001  0.040  0.000  0.000  0.000  0.000  0.000  0.093
   15  0.000  0.002  0.000  0.000  0.000  0.000  0.000  0.000  0.000  0.002
   16  0.000  0.054  0.000  0.041  0.000  0.000  0.000  0.000  0.000  0.096
   17  0.000  0.000  0.001  0.000  0.000  0.000  0.000  0.000  0.000  0.001
   18  0.000  0.054  0.000  0.041  0.000  0.000  0.000  0.000  0.000  0.096
   19  0.000  0.052  0.001  0.040  0.000  0.000  0.000  0.000  0.000  0.093
   20  0.000  0.041  0.002  0.005  0.000  0.000  0.000  0.000  0.000  0.048
   21  0.000  0.000  0.001  0.000  0.000  0.000  0.000  0.000  0.000  0.001
   22  0.000  0.043  0.001  0.003  0.000  0.000  0.000  0.000  0.000  0.048
   23  0.000  0.002  0.000  0.000  0.000  0.000  0.000  0.000  0.000  0.002
   24  0.000  0.002  0.000  0.000  0.000  0.000  0.000  0.000  0.000  0.002
   25  0.000  0.003  0.000  0.000  0.000  0.000  0.000  0.000  0.000  0.003
   26  0.000  0.003  0.000  0.000  0.000  0.000  0.000  0.000  0.000  0.003
   27  0.000  0.000  0.005  0.000  0.000  0.000  0.000  0.000  0.000  0.006
   28  0.000  0.000  0.005  0.000  0.000  0.000  0.000  0.000  0.000  0.006
tot    0.025  0.410  0.031  0.179  0.000  0.001  0.001  0.000  0.001  0.649
```

In LAK, on a 4×3×2 mesh, the highest filled level is at 2.3561 eV. The settings and the last cycles are below, and then, as a sample of VASP's projections, those of the highest filled band at the first k-point. The atoms are 6 Mg, 2 Te, 20 I, in that order.

```
ENCUT = 500
ISMEAR = 0
SIGMA = 0.03
METAGGA = LAK
LORBIT = 1
RWIGS = 1.41 1.38 1.39

       N       E                     dE             d eps       ncg     rms          rms(c)
DAV:   8     0.707785119305E+03   -0.45277E-04   -0.29165E-04  3690   0.507E-02    0.153E-01
DAV:   9     0.707785120464E+03    0.11591E-05   -0.43912E-05  2320   0.162E-02
   1 F= 0.70778512E+03 E0= 0.70778512E+03  d E =-.648774E-20

band    82 # energy    2.35612687 # occ.  2.00000000
ion      s     py     pz     px    dxy    dyz    dz2    dxz  x2-y2    tot
    1  0.000  0.000  0.000  0.000  0.000  0.000  0.000  0.000  0.000  0.000
    2  0.000  0.000  0.000  0.000  0.000  0.000  0.000  0.000  0.000  0.000
    3  0.000  0.000  0.000  0.000  0.000  0.000  0.000  0.000  0.000  0.000
    4  0.000  0.000  0.000  0.000  0.000  0.000  0.000  0.000  0.000  0.000
    5  0.000  0.001  0.000  0.000  0.000  0.000  0.000  0.000  0.000  0.001
    6  0.000  0.000  0.000  0.000  0.000  0.000  0.000  0.000  0.000  0.000
    7  0.024  0.006  0.000  0.000  0.000  0.000  0.000  0.000  0.000  0.031
    8  0.024  0.006  0.000  0.000  0.000  0.000  0.000  0.000  0.000  0.031
    9  0.000  0.000  0.005  0.000  0.000  0.000  0.000  0.000  0.000  0.005
   10  0.000  0.001  0.000  0.001  0.000  0.000  0.000  0.000  0.000  0.002
   11  0.000  0.030  0.008  0.003  0.000  0.000  0.000  0.000  0.000  0.041
   12  0.000  0.000  0.005  0.000  0.000  0.000  0.000  0.000  0.000  0.005
   13  0.000  0.029  0.008  0.003  0.000  0.000  0.000  0.000  0.000  0.041
   14  0.000  0.027  0.003  0.056  0.000  0.000  0.000  0.000  0.000  0.086
   15  0.000  0.019  0.000  0.000  0.000  0.000  0.000  0.000  0.000  0.019
   16  0.000  0.028  0.003  0.058  0.000  0.000  0.000  0.000  0.000  0.089
   17  0.000  0.000  0.001  0.000  0.000  0.000  0.000  0.000  0.000  0.001
   18  0.000  0.028  0.003  0.058  0.000  0.000  0.000  0.000  0.000  0.089
   19  0.000  0.027  0.003  0.056  0.000  0.000  0.000  0.000  0.000  0.086
   20  0.000  0.029  0.008  0.003  0.000  0.000  0.000  0.000  0.000  0.041
   21  0.000  0.000  0.001  0.000  0.000  0.000  0.000  0.000  0.000  0.001
   22  0.000  0.030  0.008  0.003  0.000  0.000  0.000  0.000  0.000  0.041
   23  0.000  0.019  0.000  0.000  0.000  0.000  0.000  0.000  0.000  0.019
   24  0.000  0.001  0.000  0.001  0.000  0.000  0.000  0.000  0.000  0.002
   25  0.000  0.003  0.000  0.000  0.000  0.000  0.000  0.000  0.000  0.003
   26  0.000  0.003  0.000  0.000  0.000  0.000  0.000  0.000  0.000  0.003
   27  0.000  0.000  0.005  0.000  0.000  0.000  0.000  0.000  0.000  0.005
   28  0.000  0.000  0.005  0.000  0.000  0.000  0.000  0.000  0.000  0.005
tot    0.049  0.288  0.067  0.243  0.000  0.001  0.001  0.000  0.001  0.649
```

The filled states of r²SCAN, per eV and atom, summed from VASP's projections with a Gaussian of standard deviation 0.15 eV, and the two spectra in barns per eV and atom, are below. Rows with next to no filled states are left out.

| Binding energy (eV) | Mg s | Mg p | Mg d | Te s | Te p | Te d | I s | I p | I d | At 1.5 keV | At 6 keV |
| --- | --- | --- | --- | --- | --- | --- | --- | --- | --- | --- | --- |
| -0.4 | 0.000 | 0.000 | 0.000 | 0.000 | 0.000 | 0.000 | 0.000 | 0.001 | 0.000 | 36.3 | 1.72 |
| -0.2 | 0.000 | 0.000 | 0.000 | 0.001 | 0.000 | 0.000 | 0.000 | 0.039 | 0.000 | 151 | 7.14 |
| 0.0 | 0.000 | 0.001 | 0.001 | 0.007 | 0.002 | 0.001 | 0.000 | 0.290 | 0.000 | 386 | 18.3 |
| 0.2 | 0.000 | 0.003 | 0.003 | 0.014 | 0.004 | 0.001 | 0.001 | 0.638 | 0.001 | 668 | 31.6 |
| 0.4 | 0.000 | 0.007 | 0.007 | 0.012 | 0.004 | 0.002 | 0.002 | 0.781 | 0.001 | 892 | 42.1 |
| 0.6 | 0.001 | 0.008 | 0.013 | 0.007 | 0.003 | 0.003 | 0.002 | 0.916 | 0.001 | 1040 | 49.2 |
| 0.8 | 0.001 | 0.010 | 0.018 | 0.004 | 0.003 | 0.004 | 0.003 | 1.031 | 0.001 | 1120 | 52.7 |
| 1.0 | 0.002 | 0.015 | 0.017 | 0.004 | 0.005 | 0.005 | 0.004 | 0.989 | 0.002 | 1090 | 51.4 |
| 1.2 | 0.002 | 0.019 | 0.012 | 0.004 | 0.006 | 0.005 | 0.004 | 0.840 | 0.002 | 977 | 46 |
| 1.4 | 0.003 | 0.021 | 0.008 | 0.003 | 0.006 | 0.004 | 0.004 | 0.694 | 0.002 | 842 | 39.6 |
| 1.6 | 0.003 | 0.026 | 0.005 | 0.002 | 0.006 | 0.003 | 0.004 | 0.605 | 0.002 | 738 | 34.7 |
| 1.8 | 0.003 | 0.030 | 0.003 | 0.001 | 0.006 | 0.003 | 0.005 | 0.571 | 0.002 | 664 | 31.2 |
| 2.0 | 0.003 | 0.028 | 0.003 | 0.001 | 0.006 | 0.003 | 0.005 | 0.515 | 0.002 | 583 | 27.4 |
| 2.2 | 0.004 | 0.024 | 0.003 | 0.001 | 0.004 | 0.003 | 0.004 | 0.414 | 0.002 | 469 | 22 |
| 2.4 | 0.003 | 0.019 | 0.002 | 0.000 | 0.002 | 0.001 | 0.003 | 0.275 | 0.001 | 338 | 15.9 |
| 2.6 | 0.002 | 0.012 | 0.001 | 0.000 | 0.001 | 0.000 | 0.002 | 0.145 | 0.001 | 247 | 11.6 |
| 2.8 | 0.002 | 0.016 | 0.002 | 0.000 | 0.001 | 0.000 | 0.003 | 0.164 | 0.001 | 248 | 11.7 |
| 3.0 | 0.019 | 0.023 | 0.002 | 0.000 | 0.003 | 0.000 | 0.010 | 0.274 | 0.001 | 317 | 14.9 |
| 3.2 | 0.054 | 0.016 | 0.001 | 0.000 | 0.004 | 0.000 | 0.020 | 0.325 | 0.002 | 368 | 17.2 |
| 3.4 | 0.067 | 0.005 | 0.001 | 0.000 | 0.005 | 0.000 | 0.016 | 0.271 | 0.002 | 363 | 16.9 |
| 3.6 | 0.056 | 0.001 | 0.001 | 0.000 | 0.021 | 0.000 | 0.010 | 0.210 | 0.002 | 349 | 16.2 |
| 3.8 | 0.028 | 0.001 | 0.001 | 0.000 | 0.094 | 0.000 | 0.013 | 0.202 | 0.004 | 371 | 17.4 |
| 4.0 | 0.008 | 0.001 | 0.001 | 0.000 | 0.163 | 0.001 | 0.018 | 0.229 | 0.005 | 383 | 18.1 |
| 4.2 | 0.002 | 0.001 | 0.000 | 0.000 | 0.127 | 0.000 | 0.014 | 0.170 | 0.003 | 317 | 15 |
| 4.4 | 0.000 | 0.001 | 0.000 | 0.000 | 0.063 | 0.000 | 0.007 | 0.084 | 0.002 | 191 | 9.09 |
| 4.6 | 0.000 | 0.000 | 0.000 | 0.000 | 0.014 | 0.000 | 0.001 | 0.018 | 0.000 | 80.2 | 3.82 |
| 4.8 | 0.000 | 0.000 | 0.000 | 0.000 | 0.001 | 0.000 | 0.000 | 0.001 | 0.000 | 22 | 1.05 |
| 9.6 | 0.000 | 0.000 | 0.000 | 0.004 | 0.000 | 0.000 | 0.005 | 0.000 | 0.000 | 47 | 3.21 |
| 9.8 | 0.000 | 0.000 | 0.000 | 0.041 | 0.000 | 0.000 | 0.052 | 0.003 | 0.000 | 121 | 8.26 |
| 10.0 | 0.000 | 0.000 | 0.000 | 0.102 | 0.000 | 0.000 | 0.129 | 0.007 | 0.001 | 179 | 12.3 |
| 10.2 | 0.000 | 0.000 | 0.000 | 0.074 | 0.000 | 0.000 | 0.091 | 0.005 | 0.001 | 155 | 10.6 |
| 10.4 | 0.000 | 0.000 | 0.000 | 0.015 | 0.000 | 0.000 | 0.018 | 0.001 | 0.000 | 78.1 | 5.35 |
| 10.6 | 0.000 | 0.000 | 0.000 | 0.001 | 0.000 | 0.000 | 0.001 | 0.000 | 0.000 | 23 | 1.57 |
| 11.2 | 0.000 | 0.000 | 0.000 | 0.000 | 0.000 | 0.000 | 0.011 | 0.000 | 0.000 | 151 | 10.4 |
| 11.4 | 0.000 | 0.001 | 0.001 | 0.000 | 0.001 | 0.000 | 0.222 | 0.000 | 0.000 | 517 | 35.6 |
| 11.6 | 0.001 | 0.004 | 0.003 | 0.001 | 0.005 | 0.001 | 1.053 | 0.002 | 0.000 | 1060 | 73.1 |
| 11.8 | 0.002 | 0.008 | 0.004 | 0.001 | 0.009 | 0.001 | 1.555 | 0.003 | 0.000 | 1360 | 93.8 |
| 12.0 | 0.004 | 0.007 | 0.001 | 0.001 | 0.008 | 0.001 | 1.066 | 0.003 | 0.000 | 1160 | 79.7 |
| 12.2 | 0.006 | 0.003 | 0.000 | 0.001 | 0.004 | 0.000 | 0.491 | 0.002 | 0.000 | 708 | 48.7 |
| 12.4 | 0.005 | 0.001 | 0.000 | 0.000 | 0.001 | 0.000 | 0.208 | 0.001 | 0.000 | 343 | 23.6 |
| 12.6 | 0.003 | 0.000 | 0.000 | 0.000 | 0.000 | 0.000 | 0.079 | 0.000 | 0.000 | 141 | 9.67 |
| 12.8 | 0.000 | 0.000 | 0.000 | 0.000 | 0.000 | 0.000 | 0.011 | 0.000 | 0.000 | 49.7 | 3.41 |
| 13.0 | 0.000 | 0.000 | 0.000 | 0.001 | 0.000 | 0.000 | 0.001 | 0.000 | 0.000 | 32.8 | 2.24 |
| 13.2 | 0.000 | 0.000 | 0.000 | 0.017 | 0.000 | 0.000 | 0.017 | 0.001 | 0.000 | 76.1 | 5.2 |
| 13.4 | 0.000 | 0.000 | 0.000 | 0.079 | 0.001 | 0.000 | 0.080 | 0.005 | 0.001 | 143 | 9.77 |
| 13.6 | 0.000 | 0.000 | 0.000 | 0.099 | 0.001 | 0.000 | 0.102 | 0.005 | 0.001 | 159 | 10.9 |
| 13.8 | 0.000 | 0.000 | 0.000 | 0.036 | 0.000 | 0.000 | 0.038 | 0.002 | 0.000 | 103 | 7.03 |
| 14.0 | 0.000 | 0.000 | 0.000 | 0.003 | 0.000 | 0.000 | 0.003 | 0.000 | 0.000 | 38.6 | 2.64 |

The peaks at 1.5 keV are below. A peak's place in LAK is the energy that has the same share of the electrons above it.

| Phase | Binding energy (eV) | In LAK (eV) | Height (b/eV per atom) | Made of |
| --- | --- | --- | --- | --- |
| S1 | 0.8 ± 0.1 | 0.9 | 1120 | I p 99% |
| S1 | 3.9 ± <0.1 | 3.9 | 384 | I p 62%, Te p 31% |
| S1 | 10.0 ± <0.1 | 10.0 | 179 | I s 56%, Te s 41% |
| S1 | 11.8 ± <0.1 | 11.8 | 1360 | I s 99% |
| S1 | 13.5 ± <0.1 | 13.5 | 161 | I s 51%, Te s 46% |

## MgI2, a competing phase

In r²SCAN, on a 8×8×4 mesh, the highest filled level is at 1.9519 eV. The settings and the last cycles are below, and then, as a sample of VASP's projections, those of the highest filled band at the first k-point. The atoms are 1 Mg, 2 I, in that order.

```
ENCUT = 500
ISMEAR = 0
SIGMA = 0.03
METAGGA = R2SCAN
LORBIT = 1
RWIGS = 1.41 1.39

       N       E                     dE             d eps       ncg     rms          rms(c)
DAV:   6    -0.569271408182E+02    0.11608E-04   -0.45070E-05  1304   0.428E-02    0.218E-02
DAV:   7    -0.569271423964E+02   -0.15782E-05   -0.70719E-06  1416   0.155E-02
   1 F= -.56927142E+02 E0= -.56927142E+02  d E =-.983344E-15

band     8 # energy    1.95194491 # occ.  2.00000000
ion      s     py     pz     px    dxy    dyz    dz2    dxz  x2-y2    tot
    1  0.000  0.000  0.018  0.000  0.000  0.000  0.000  0.000  0.000  0.018
    2  0.001  0.000  0.322  0.000  0.000  0.000  0.000  0.000  0.000  0.323
    3  0.001  0.000  0.322  0.000  0.000  0.000  0.000  0.000  0.000  0.323
tot    0.002  0.000  0.662  0.000  0.000  0.000  0.000  0.000  0.000  0.664
```

In LAK, on a 8×8×4 mesh, the highest filled level is at 2.1024 eV. The settings and the last cycles are below, and then, as a sample of VASP's projections, those of the highest filled band at the first k-point. The atoms are 1 Mg, 2 I, in that order.

```
ENCUT = 500
ISMEAR = 0
SIGMA = 0.03
METAGGA = LAK
LORBIT = 1
RWIGS = 1.41 1.39

       N       E                     dE             d eps       ncg     rms          rms(c)
DAV:   7     0.630018199676E+02   -0.10442E-04   -0.20502E-05  1400   0.338E-02    0.107E-02
DAV:   8     0.630018198118E+02   -0.15573E-06   -0.12851E-06   760   0.940E-03
   1 F= 0.63001820E+02 E0= 0.63001820E+02  d E =-.638696E-12

band     8 # energy    2.10241481 # occ.  2.00000000
ion      s     py     pz     px    dxy    dyz    dz2    dxz  x2-y2    tot
    1  0.000  0.000  0.019  0.000  0.000  0.000  0.000  0.000  0.000  0.019
    2  0.001  0.000  0.319  0.000  0.000  0.000  0.000  0.000  0.000  0.320
    3  0.001  0.000  0.319  0.000  0.000  0.000  0.000  0.000  0.000  0.320
tot    0.002  0.000  0.656  0.000  0.000  0.000  0.000  0.000  0.000  0.659
```

The filled states of r²SCAN, per eV and atom, summed from VASP's projections with a Gaussian of standard deviation 0.15 eV, and the two spectra in barns per eV and atom, are below. Rows with next to no filled states are left out.

| Binding energy (eV) | Mg s | Mg p | Mg d | I s | I p | I d | At 1.5 keV | At 6 keV |
| --- | --- | --- | --- | --- | --- | --- | --- | --- |
| -0.4 | 0.000 | 0.000 | 0.000 | 0.000 | 0.001 | 0.000 | 21.1 | 0.99 |
| -0.2 | 0.000 | 0.001 | 0.000 | 0.000 | 0.022 | 0.000 | 95.5 | 4.48 |
| 0.0 | 0.000 | 0.004 | 0.002 | 0.000 | 0.167 | 0.000 | 288 | 13.5 |
| 0.2 | 0.000 | 0.010 | 0.009 | 0.001 | 0.485 | 0.001 | 619 | 29.1 |
| 0.4 | 0.001 | 0.015 | 0.023 | 0.002 | 0.942 | 0.002 | 995 | 46.7 |
| 0.6 | 0.003 | 0.020 | 0.035 | 0.004 | 1.257 | 0.003 | 1210 | 57 |
| 0.8 | 0.003 | 0.024 | 0.028 | 0.004 | 1.076 | 0.004 | 1160 | 54.4 |
| 1.0 | 0.003 | 0.028 | 0.016 | 0.003 | 0.751 | 0.003 | 958 | 45 |
| 1.2 | 0.004 | 0.036 | 0.010 | 0.003 | 0.655 | 0.004 | 801 | 37.6 |
| 1.4 | 0.004 | 0.040 | 0.007 | 0.004 | 0.605 | 0.004 | 724 | 34 |
| 1.6 | 0.006 | 0.043 | 0.006 | 0.005 | 0.602 | 0.004 | 671 | 31.4 |
| 1.8 | 0.006 | 0.042 | 0.005 | 0.004 | 0.536 | 0.004 | 583 | 27.3 |
| 2.0 | 0.004 | 0.031 | 0.004 | 0.003 | 0.372 | 0.003 | 459 | 21.5 |
| 2.2 | 0.005 | 0.023 | 0.003 | 0.003 | 0.259 | 0.002 | 363 | 17 |
| 2.4 | 0.006 | 0.023 | 0.003 | 0.004 | 0.251 | 0.002 | 350 | 16.4 |
| 2.6 | 0.012 | 0.032 | 0.003 | 0.008 | 0.340 | 0.002 | 412 | 19.3 |
| 2.8 | 0.027 | 0.037 | 0.003 | 0.015 | 0.418 | 0.002 | 492 | 23.1 |
| 3.0 | 0.066 | 0.027 | 0.003 | 0.025 | 0.452 | 0.003 | 537 | 25.1 |
| 3.2 | 0.099 | 0.012 | 0.003 | 0.024 | 0.424 | 0.003 | 511 | 23.7 |
| 3.4 | 0.096 | 0.003 | 0.003 | 0.012 | 0.335 | 0.003 | 406 | 18.7 |
| 3.6 | 0.054 | 0.001 | 0.002 | 0.005 | 0.185 | 0.002 | 251 | 11.5 |
| 3.8 | 0.013 | 0.000 | 0.000 | 0.001 | 0.044 | 0.000 | 111 | 5.06 |
| 4.0 | 0.001 | 0.000 | 0.000 | 0.000 | 0.004 | 0.000 | 32.5 | 1.48 |
| 11.0 | 0.000 | 0.000 | 0.000 | 0.006 | 0.000 | 0.000 | 134 | 9.26 |
| 11.2 | 0.000 | 0.001 | 0.001 | 0.173 | 0.000 | 0.000 | 493 | 34 |
| 11.4 | 0.002 | 0.007 | 0.006 | 1.044 | 0.002 | 0.000 | 1050 | 72.9 |
| 11.6 | 0.004 | 0.014 | 0.007 | 1.626 | 0.003 | 0.000 | 1370 | 94.8 |
| 11.8 | 0.006 | 0.011 | 0.002 | 1.039 | 0.003 | 0.000 | 1170 | 80.8 |
| 12.0 | 0.009 | 0.004 | 0.000 | 0.518 | 0.002 | 0.000 | 746 | 51.4 |
| 12.2 | 0.009 | 0.002 | 0.000 | 0.310 | 0.002 | 0.000 | 411 | 28.2 |
| 12.4 | 0.004 | 0.000 | 0.000 | 0.131 | 0.001 | 0.000 | 198 | 13.6 |
| 12.6 | 0.001 | 0.000 | 0.000 | 0.021 | 0.000 | 0.000 | 72.4 | 4.96 |
| 12.8 | 0.000 | 0.000 | 0.000 | 0.001 | 0.000 | 0.000 | 17.5 | 1.2 |

The peaks at 1.5 keV are below. A peak's place in LAK is the energy that has the same share of the electrons above it.

| Phase | Binding energy (eV) | In LAK (eV) | Height (b/eV per atom) | Made of |
| --- | --- | --- | --- | --- |
| MgI2 | 0.7 ± <0.1 | 0.7 | 1220 | I p 99% |
| MgI2 | 3.0 ± <0.1 | 3.0 | 537 | I p 90% |
| MgI2 | 11.6 ± <0.1 | 11.6 | 1370 | I s 100% |

## TeI4, a competing phase

In r²SCAN, on a 2×2×2 mesh, the highest filled level is at 2.1300 eV. The settings and the last cycles are below, and then, as a sample of VASP's projections, those of the highest filled band at the first k-point. The atoms are 16 Te, 64 I, in that order.

```
ENCUT = 500
ISMEAR = 0
SIGMA = 0.03
METAGGA = R2SCAN
LORBIT = 1
RWIGS = 1.38 1.39

       N       E                     dE             d eps       ncg     rms          rms(c)
DAV:  21    -0.198924767205E+04    0.21884E-03   -0.11658E-03  6135   0.433E-02    0.230E-01
DAV:  22    -0.198924768786E+04   -0.15803E-04   -0.10833E-04  3495   0.144E-02
   1 F= -.19892477E+04 E0= -.19892477E+04  d E =-.244228E-20

band   272 # energy    2.12996338 # occ.  2.00000000
ion      s     py     pz     px    dxy    dyz    dz2    dxz  x2-y2    tot
    1  0.001  0.000  0.000  0.000  0.000  0.000  0.000  0.000  0.000  0.002
    2  0.001  0.000  0.000  0.000  0.000  0.000  0.000  0.000  0.000  0.002
    3  0.002  0.000  0.001  0.000  0.000  0.000  0.000  0.000  0.000  0.003
    4  0.002  0.000  0.001  0.001  0.000  0.000  0.000  0.000  0.000  0.004
    5  0.001  0.000  0.000  0.000  0.000  0.000  0.000  0.000  0.000  0.002
    6  0.002  0.000  0.001  0.001  0.000  0.000  0.000  0.000  0.000  0.004
    7  0.002  0.000  0.001  0.000  0.000  0.000  0.000  0.000  0.000  0.003
    8  0.002  0.000  0.001  0.001  0.000  0.000  0.000  0.000  0.000  0.004
    9  0.001  0.000  0.000  0.000  0.000  0.000  0.000  0.000  0.000  0.002
   10  0.001  0.000  0.000  0.000  0.000  0.000  0.000  0.000  0.000  0.002
   11  0.001  0.000  0.000  0.000  0.000  0.000  0.000  0.000  0.000  0.002
   12  0.002  0.000  0.001  0.001  0.000  0.000  0.000  0.000  0.000  0.004
   13  0.001  0.000  0.000  0.000  0.000  0.000  0.000  0.000  0.000  0.002
   14  0.002  0.000  0.001  0.000  0.000  0.000  0.000  0.000  0.000  0.003
   15  0.001  0.000  0.000  0.000  0.000  0.000  0.000  0.000  0.000  0.002
   16  0.002  0.000  0.001  0.000  0.000  0.000  0.000  0.000  0.000  0.003
   17  0.000  0.000  0.001  0.003  0.000  0.000  0.000  0.000  0.000  0.005
   18  0.000  0.007  0.001  0.000  0.000  0.000  0.000  0.000  0.000  0.009
   19  0.000  0.000  0.001  0.003  0.000  0.000  0.000  0.000  0.000  0.005
   20  0.000  0.008  0.002  0.006  0.000  0.000  0.000  0.000  0.000  0.015
   21  0.000  0.002  0.000  0.009  0.000  0.000  0.000  0.000  0.000  0.011
   22  0.000  0.000  0.001  0.003  0.000  0.000  0.000  0.000  0.000  0.005
   23  0.000  0.000  0.001  0.007  0.000  0.000  0.000  0.000  0.000  0.009
   24  0.000  0.008  0.002  0.006  0.000  0.000  0.000  0.000  0.000  0.015
   25  0.000  0.004  0.001  0.005  0.000  0.000  0.000  0.000  0.000  0.011
   26  0.000  0.000  0.000  0.013  0.000  0.000  0.000  0.000  0.000  0.014
   27  0.000  0.000  0.000  0.007  0.000  0.000  0.000  0.000  0.000  0.007
   28  0.000  0.007  0.001  0.000  0.000  0.000  0.000  0.000  0.000  0.009
   29  0.000  0.008  0.002  0.006  0.000  0.000  0.000  0.000  0.000  0.015
   30  0.000  0.004  0.001  0.005  0.000  0.000  0.000  0.000  0.000  0.011
   31  0.000  0.007  0.001  0.000  0.000  0.000  0.000  0.000  0.000  0.009
   32  0.000  0.008  0.002  0.006  0.000  0.000  0.000  0.000  0.000  0.015
   33  0.000  0.004  0.001  0.005  0.000  0.000  0.000  0.000  0.000  0.011
   34  0.000  0.000  0.001  0.007  0.000  0.000  0.000  0.000  0.000  0.009
   35  0.000  0.000  0.001  0.007  0.000  0.000  0.000  0.000  0.000  0.009
   36  0.000  0.002  0.000  0.009  0.000  0.000  0.000  0.000  0.000  0.011
   37  0.000  0.000  0.001  0.003  0.000  0.000  0.000  0.000  0.000  0.005
   38  0.000  0.000  0.010  0.005  0.000  0.000  0.000  0.000  0.000  0.014
   39  0.000  0.002  0.000  0.009  0.000  0.000  0.000  0.000  0.000  0.011
   40  0.000  0.007  0.001  0.000  0.000  0.000  0.000  0.000  0.000  0.009
   41  0.000  0.000  0.000  0.000  0.000  0.000  0.000  0.000  0.000  0.001
   42  0.000  0.002  0.000  0.009  0.000  0.000  0.000  0.000  0.000  0.011
   43  0.000  0.000  0.000  0.000  0.000  0.000  0.000  0.000  0.000  0.001
   44  0.000  0.007  0.001  0.000  0.000  0.000  0.000  0.000  0.000  0.009
   45  0.000  0.000  0.000  0.007  0.000  0.000  0.000  0.000  0.000  0.007
   46  0.000  0.000  0.000  0.013  0.000  0.000  0.000  0.000  0.000  0.014
   47  0.000  0.007  0.001  0.000  0.000  0.000  0.000  0.000  0.000  0.009
   48  0.000  0.004  0.001  0.005  0.000  0.000  0.000  0.000  0.000  0.011
   49  0.000  0.000  0.000  0.000  0.000  0.000  0.000  0.000  0.000  0.001
   50  0.000  0.000  0.000  0.013  0.000  0.000  0.000  0.000  0.000  0.014
   51  0.000  0.000  0.010  0.005  0.000  0.000  0.000  0.000  0.000  0.014
   52  0.000  0.000  0.010  0.005  0.000  0.000  0.000  0.000  0.000  0.014
   53  0.000  0.008  0.002  0.006  0.000  0.000  0.000  0.000  0.000  0.015
   54  0.000  0.000  0.000  0.013  0.000  0.000  0.000  0.000  0.000  0.014
   55  0.000  0.000  0.001  0.007  0.000  0.000  0.000  0.000  0.000  0.009
   56  0.000  0.000  0.010  0.005  0.000  0.000  0.000  0.000  0.000  0.014
   57  0.000  0.000  0.001  0.007  0.000  0.000  0.000  0.000  0.000  0.009
   58  0.000  0.004  0.001  0.005  0.000  0.000  0.000  0.000  0.000  0.011
   59  0.000  0.000  0.001  0.007  0.000  0.000  0.000  0.000  0.000  0.009
   60  0.000  0.000  0.001  0.003  0.000  0.000  0.000  0.000  0.000  0.005
   61  0.000  0.002  0.000  0.009  0.000  0.000  0.000  0.000  0.000  0.011
   62  0.000  0.002  0.000  0.009  0.000  0.000  0.000  0.000  0.000  0.011
   63  0.000  0.004  0.001  0.005  0.000  0.000  0.000  0.000  0.000  0.011
   64  0.000  0.000  0.001  0.003  0.000  0.000  0.000  0.000  0.000  0.005
   65  0.000  0.000  0.001  0.007  0.000  0.000  0.000  0.000  0.000  0.009
   66  0.000  0.002  0.000  0.009  0.000  0.000  0.000  0.000  0.000  0.011
   67  0.000  0.000  0.001  0.003  0.000  0.000  0.000  0.000  0.000  0.005
   68  0.000  0.007  0.001  0.000  0.000  0.000  0.000  0.000  0.000  0.009
   69  0.000  0.008  0.002  0.006  0.000  0.000  0.000  0.000  0.000  0.015
   70  0.000  0.007  0.001  0.000  0.000  0.000  0.000  0.000  0.000  0.009
   71  0.000  0.002  0.000  0.009  0.000  0.000  0.000  0.000  0.000  0.011
   72  0.000  0.000  0.000  0.007  0.000  0.000  0.000  0.000  0.000  0.007
   73  0.000  0.008  0.002  0.006  0.000  0.000  0.000  0.000  0.000  0.015
   74  0.000  0.000  0.001  0.003  0.000  0.000  0.000  0.000  0.000  0.005
   75  0.000  0.008  0.002  0.006  0.000  0.000  0.000  0.000  0.000  0.015
   76  0.000  0.004  0.001  0.005  0.000  0.000  0.000  0.000  0.000  0.011
   77  0.000  0.000  0.001  0.007  0.000  0.000  0.000  0.000  0.000  0.009
   78  0.000  0.000  0.000  0.007  0.000  0.000  0.000  0.000  0.000  0.007
   79  0.000  0.004  0.001  0.005  0.000  0.000  0.000  0.000  0.000  0.011
   80  0.000  0.000  0.000  0.000  0.000  0.000  0.000  0.000  0.000  0.001
tot    0.027  0.174  0.097  0.356  0.000  0.000  0.001  0.001  0.001  0.658
```

In LAK, on a 2×2×2 mesh, the highest filled level is at 2.3805 eV. The settings and the last cycles are below, and then, as a sample of VASP's projections, those of the highest filled band at the first k-point. The atoms are 16 Te, 64 I, in that order.

```
ENCUT = 500
ISMEAR = 0
SIGMA = 0.03
METAGGA = LAK
LORBIT = 1
RWIGS = 1.38 1.39

       N       E                     dE             d eps       ncg     rms          rms(c)
DAV:   8     0.263698617266E+04    0.18327E-03   -0.87498E-04  5715   0.601E-02    0.349E-01
DAV:   9     0.263698618950E+04    0.16840E-04   -0.29617E-04  4770   0.260E-02
   1 F= 0.26369862E+04 E0= 0.26369862E+04  d E =-.161805E-15

band   272 # energy    2.38046747 # occ.  2.00000000
ion      s     py     pz     px    dxy    dyz    dz2    dxz  x2-y2    tot
    1  0.002  0.001  0.000  0.000  0.000  0.000  0.000  0.000  0.000  0.003
    2  0.002  0.001  0.000  0.000  0.000  0.000  0.000  0.000  0.000  0.003
    3  0.004  0.000  0.001  0.000  0.000  0.000  0.000  0.000  0.000  0.005
    4  0.003  0.000  0.001  0.001  0.000  0.000  0.000  0.000  0.000  0.005
    5  0.002  0.001  0.000  0.000  0.000  0.000  0.000  0.000  0.000  0.003
    6  0.003  0.000  0.001  0.001  0.000  0.000  0.000  0.000  0.000  0.005
    7  0.004  0.000  0.001  0.000  0.000  0.000  0.000  0.000  0.000  0.005
    8  0.003  0.000  0.001  0.001  0.000  0.000  0.000  0.000  0.000  0.005
    9  0.002  0.001  0.000  0.000  0.000  0.000  0.000  0.000  0.000  0.003
   10  0.002  0.001  0.000  0.000  0.000  0.000  0.000  0.000  0.000  0.003
   11  0.002  0.001  0.000  0.000  0.000  0.000  0.000  0.000  0.000  0.003
   12  0.003  0.000  0.001  0.001  0.000  0.000  0.000  0.000  0.000  0.005
   13  0.002  0.001  0.000  0.000  0.000  0.000  0.000  0.000  0.000  0.003
   14  0.004  0.000  0.001  0.000  0.000  0.000  0.000  0.000  0.000  0.005
   15  0.002  0.001  0.000  0.000  0.000  0.000  0.000  0.000  0.000  0.003
   16  0.004  0.000  0.001  0.000  0.000  0.000  0.000  0.000  0.000  0.005
   17  0.000  0.002  0.001  0.002  0.000  0.000  0.000  0.000  0.000  0.005
   18  0.000  0.007  0.001  0.000  0.000  0.000  0.000  0.000  0.000  0.009
   19  0.000  0.002  0.001  0.002  0.000  0.000  0.000  0.000  0.000  0.005
   20  0.000  0.009  0.003  0.003  0.000  0.000  0.000  0.000  0.000  0.015
   21  0.000  0.004  0.000  0.009  0.000  0.000  0.000  0.000  0.000  0.012
   22  0.000  0.002  0.001  0.002  0.000  0.000  0.000  0.000  0.000  0.005
   23  0.000  0.001  0.001  0.005  0.000  0.000  0.000  0.000  0.000  0.007
   24  0.000  0.009  0.003  0.003  0.000  0.000  0.000  0.000  0.000  0.015
   25  0.000  0.006  0.002  0.003  0.000  0.000  0.000  0.000  0.000  0.010
   26  0.000  0.000  0.000  0.009  0.000  0.000  0.000  0.000  0.000  0.010
   27  0.000  0.000  0.000  0.009  0.000  0.000  0.000  0.000  0.000  0.009
   28  0.000  0.007  0.001  0.000  0.000  0.000  0.000  0.000  0.000  0.009
   29  0.000  0.009  0.003  0.003  0.000  0.000  0.000  0.000  0.000  0.015
   30  0.000  0.006  0.002  0.003  0.000  0.000  0.000  0.000  0.000  0.010
   31  0.000  0.007  0.001  0.000  0.000  0.000  0.000  0.000  0.000  0.009
   32  0.000  0.009  0.003  0.003  0.000  0.000  0.000  0.000  0.000  0.015
   33  0.000  0.006  0.002  0.003  0.000  0.000  0.000  0.000  0.000  0.010
   34  0.000  0.001  0.001  0.005  0.000  0.000  0.000  0.000  0.000  0.007
   35  0.000  0.001  0.001  0.005  0.000  0.000  0.000  0.000  0.000  0.007
   36  0.000  0.004  0.000  0.009  0.000  0.000  0.000  0.000  0.000  0.012
   37  0.000  0.002  0.001  0.002  0.000  0.000  0.000  0.000  0.000  0.005
   38  0.000  0.000  0.010  0.003  0.000  0.000  0.000  0.000  0.000  0.013
   39  0.000  0.004  0.000  0.009  0.000  0.000  0.000  0.000  0.000  0.012
   40  0.000  0.007  0.001  0.000  0.000  0.000  0.000  0.000  0.000  0.009
   41  0.000  0.000  0.001  0.001  0.000  0.000  0.000  0.000  0.000  0.002
   42  0.000  0.004  0.000  0.009  0.000  0.000  0.000  0.000  0.000  0.012
   43  0.000  0.000  0.001  0.001  0.000  0.000  0.000  0.000  0.000  0.002
   44  0.000  0.007  0.001  0.000  0.000  0.000  0.000  0.000  0.000  0.009
   45  0.000  0.000  0.000  0.009  0.000  0.000  0.000  0.000  0.000  0.009
   46  0.000  0.000  0.000  0.009  0.000  0.000  0.000  0.000  0.000  0.010
   47  0.000  0.007  0.001  0.000  0.000  0.000  0.000  0.000  0.000  0.009
   48  0.000  0.006  0.002  0.003  0.000  0.000  0.000  0.000  0.000  0.010
   49  0.000  0.000  0.001  0.001  0.000  0.000  0.000  0.000  0.000  0.002
   50  0.000  0.000  0.000  0.009  0.000  0.000  0.000  0.000  0.000  0.010
   51  0.000  0.000  0.010  0.003  0.000  0.000  0.000  0.000  0.000  0.013
   52  0.000  0.000  0.010  0.003  0.000  0.000  0.000  0.000  0.000  0.013
   53  0.000  0.009  0.003  0.003  0.000  0.000  0.000  0.000  0.000  0.015
   54  0.000  0.000  0.000  0.009  0.000  0.000  0.000  0.000  0.000  0.010
   55  0.000  0.001  0.001  0.005  0.000  0.000  0.000  0.000  0.000  0.007
   56  0.000  0.000  0.010  0.003  0.000  0.000  0.000  0.000  0.000  0.013
   57  0.000  0.001  0.001  0.005  0.000  0.000  0.000  0.000  0.000  0.007
   58  0.000  0.006  0.002  0.003  0.000  0.000  0.000  0.000  0.000  0.010
   59  0.000  0.001  0.001  0.005  0.000  0.000  0.000  0.000  0.000  0.007
   60  0.000  0.002  0.001  0.002  0.000  0.000  0.000  0.000  0.000  0.005
   61  0.000  0.004  0.000  0.009  0.000  0.000  0.000  0.000  0.000  0.012
   62  0.000  0.004  0.000  0.009  0.000  0.000  0.000  0.000  0.000  0.012
   63  0.000  0.006  0.002  0.003  0.000  0.000  0.000  0.000  0.000  0.010
   64  0.000  0.002  0.001  0.002  0.000  0.000  0.000  0.000  0.000  0.005
   65  0.000  0.001  0.001  0.005  0.000  0.000  0.000  0.000  0.000  0.007
   66  0.000  0.004  0.000  0.009  0.000  0.000  0.000  0.000  0.000  0.012
   67  0.000  0.002  0.001  0.002  0.000  0.000  0.000  0.000  0.000  0.005
   68  0.000  0.007  0.001  0.000  0.000  0.000  0.000  0.000  0.000  0.009
   69  0.000  0.009  0.003  0.003  0.000  0.000  0.000  0.000  0.000  0.015
   70  0.000  0.007  0.001  0.000  0.000  0.000  0.000  0.000  0.000  0.009
   71  0.000  0.004  0.000  0.009  0.000  0.000  0.000  0.000  0.000  0.012
   72  0.000  0.000  0.000  0.009  0.000  0.000  0.000  0.000  0.000  0.009
   73  0.000  0.009  0.003  0.003  0.000  0.000  0.000  0.000  0.000  0.015
   74  0.000  0.002  0.001  0.002  0.000  0.000  0.000  0.000  0.000  0.005
   75  0.000  0.009  0.003  0.003  0.000  0.000  0.000  0.000  0.000  0.015
   76  0.000  0.006  0.002  0.003  0.000  0.000  0.000  0.000  0.000  0.010
   77  0.000  0.001  0.001  0.005  0.000  0.000  0.000  0.000  0.000  0.007
   78  0.000  0.000  0.000  0.009  0.000  0.000  0.000  0.000  0.000  0.009
   79  0.000  0.006  0.002  0.003  0.000  0.000  0.000  0.000  0.000  0.010
   80  0.000  0.000  0.001  0.001  0.000  0.000  0.000  0.000  0.000  0.002
tot    0.046  0.229  0.119  0.262  0.000  0.000  0.001  0.001  0.001  0.659
```

The filled states of r²SCAN, per eV and atom, summed from VASP's projections with a Gaussian of standard deviation 0.15 eV, and the two spectra in barns per eV and atom, are below. Rows with next to no filled states are left out.

| Binding energy (eV) | Te s | Te p | Te d | I s | I p | I d | At 1.5 keV | At 6 keV |
| --- | --- | --- | --- | --- | --- | --- | --- | --- |
| -0.4 | 0.000 | 0.000 | 0.000 | 0.000 | 0.002 | 0.000 | 49.1 | 2.34 |
| -0.2 | 0.002 | 0.001 | 0.000 | 0.000 | 0.051 | 0.000 | 211 | 10 |
| 0.0 | 0.012 | 0.005 | 0.001 | 0.000 | 0.384 | 0.000 | 565 | 26.9 |
| 0.2 | 0.028 | 0.012 | 0.002 | 0.001 | 0.963 | 0.000 | 1000 | 47.7 |
| 0.4 | 0.031 | 0.015 | 0.005 | 0.002 | 1.232 | 0.000 | 1290 | 61.2 |
| 0.6 | 0.023 | 0.015 | 0.007 | 0.003 | 1.177 | 0.001 | 1330 | 63.2 |
| 0.8 | 0.015 | 0.014 | 0.010 | 0.003 | 1.038 | 0.001 | 1240 | 58.9 |
| 1.0 | 0.010 | 0.015 | 0.011 | 0.004 | 0.951 | 0.001 | 1130 | 53.5 |
| 1.2 | 0.008 | 0.016 | 0.012 | 0.005 | 0.872 | 0.001 | 1030 | 48.5 |
| 1.4 | 0.008 | 0.016 | 0.012 | 0.005 | 0.768 | 0.001 | 922 | 43.6 |
| 1.6 | 0.007 | 0.017 | 0.011 | 0.005 | 0.690 | 0.001 | 824 | 39 |
| 1.8 | 0.006 | 0.015 | 0.010 | 0.005 | 0.602 | 0.000 | 732 | 34.6 |
| 2.0 | 0.004 | 0.013 | 0.009 | 0.005 | 0.567 | 0.000 | 624 | 29.5 |
| 2.2 | 0.003 | 0.008 | 0.007 | 0.004 | 0.436 | 0.000 | 451 | 21.3 |
| 2.4 | 0.001 | 0.002 | 0.002 | 0.001 | 0.140 | 0.000 | 236 | 11.2 |
| 2.6 | 0.000 | 0.000 | 0.000 | 0.000 | 0.012 | 0.000 | 79.7 | 3.77 |
| 3.2 | 0.000 | 0.000 | 0.000 | 0.000 | 0.001 | 0.000 | 33.6 | 1.61 |
| 3.4 | 0.000 | 0.016 | 0.000 | 0.002 | 0.018 | 0.000 | 144 | 6.88 |
| 3.6 | 0.000 | 0.126 | 0.001 | 0.014 | 0.147 | 0.003 | 378 | 18 |
| 3.8 | 0.001 | 0.299 | 0.002 | 0.032 | 0.354 | 0.006 | 641 | 30.6 |
| 4.0 | 0.001 | 0.341 | 0.002 | 0.036 | 0.415 | 0.007 | 761 | 36.3 |
| 4.2 | 0.001 | 0.277 | 0.001 | 0.029 | 0.346 | 0.005 | 692 | 33 |
| 4.4 | 0.001 | 0.194 | 0.000 | 0.020 | 0.245 | 0.003 | 515 | 24.6 |
| 4.6 | 0.000 | 0.118 | 0.000 | 0.012 | 0.150 | 0.002 | 312 | 14.8 |
| 4.8 | 0.000 | 0.025 | 0.000 | 0.002 | 0.031 | 0.000 | 137 | 6.52 |
| 5.0 | 0.000 | 0.001 | 0.000 | 0.000 | 0.001 | 0.000 | 38.6 | 1.84 |
| 9.4 | 0.001 | 0.000 | 0.000 | 0.002 | 0.000 | 0.000 | 32.4 | 2.22 |
| 9.6 | 0.023 | 0.000 | 0.000 | 0.028 | 0.001 | 0.000 | 110 | 7.53 |
| 9.8 | 0.094 | 0.000 | 0.000 | 0.114 | 0.006 | 0.000 | 243 | 16.6 |
| 10.0 | 0.161 | 0.001 | 0.000 | 0.196 | 0.010 | 0.000 | 376 | 25.7 |
| 10.2 | 0.209 | 0.001 | 0.000 | 0.253 | 0.013 | 0.001 | 421 | 28.8 |
| 10.4 | 0.150 | 0.001 | 0.000 | 0.178 | 0.009 | 0.000 | 325 | 22.2 |
| 10.6 | 0.034 | 0.000 | 0.000 | 0.040 | 0.002 | 0.000 | 161 | 11 |
| 10.8 | 0.002 | 0.000 | 0.000 | 0.002 | 0.000 | 0.000 | 49 | 3.35 |
| 11.2 | 0.000 | 0.000 | 0.000 | 0.001 | 0.000 | 0.000 | 69 | 4.76 |
| 11.4 | 0.000 | 0.000 | 0.000 | 0.061 | 0.000 | 0.000 | 306 | 21.1 |
| 11.6 | 0.001 | 0.006 | 0.002 | 0.583 | 0.001 | 0.000 | 812 | 55.9 |
| 11.8 | 0.002 | 0.021 | 0.004 | 1.475 | 0.002 | 0.000 | 1320 | 90.6 |
| 12.0 | 0.003 | 0.028 | 0.002 | 1.473 | 0.002 | 0.000 | 1340 | 92.4 |
| 12.2 | 0.001 | 0.015 | 0.001 | 0.680 | 0.001 | 0.000 | 876 | 60.2 |
| 12.4 | 0.000 | 0.003 | 0.000 | 0.115 | 0.000 | 0.000 | 363 | 24.9 |
| 12.6 | 0.000 | 0.000 | 0.000 | 0.005 | 0.000 | 0.000 | 94.5 | 6.49 |
| 13.0 | 0.003 | 0.000 | 0.000 | 0.003 | 0.000 | 0.000 | 61.7 | 4.21 |
| 13.2 | 0.049 | 0.001 | 0.000 | 0.050 | 0.003 | 0.000 | 190 | 13 |
| 13.4 | 0.191 | 0.003 | 0.000 | 0.199 | 0.011 | 0.001 | 354 | 24.2 |
| 13.6 | 0.225 | 0.003 | 0.000 | 0.238 | 0.012 | 0.001 | 410 | 28 |
| 13.8 | 0.134 | 0.001 | 0.000 | 0.145 | 0.007 | 0.001 | 308 | 21.1 |
| 14.0 | 0.043 | 0.000 | 0.000 | 0.047 | 0.002 | 0.000 | 155 | 10.6 |
| 14.2 | 0.004 | 0.000 | 0.000 | 0.004 | 0.000 | 0.000 | 50.7 | 3.47 |

The peaks at 1.5 keV are below. A peak's place in LAK is the energy that has the same share of the electrons above it.

| Phase | Binding energy (eV) | In LAK (eV) | Height (b/eV per atom) | Made of |
| --- | --- | --- | --- | --- |
| TeI4 | 0.5 ± <0.1 | 0.5 | 1340 | I p 97% |
| TeI4 | 4.0 ± <0.1 | 4.0 | 761 | I p 53%, Te p 42% |
| TeI4 | 10.2 ± <0.1 | 10.2 | 421 | I s 55%, Te s 42% |
| TeI4 | 11.9 ± <0.1 | 11.9 | 1410 | I s 98% |
| TeI4 | 13.6 ± <0.1 | 13.6 | 410 | I s 51%, Te s 45% |

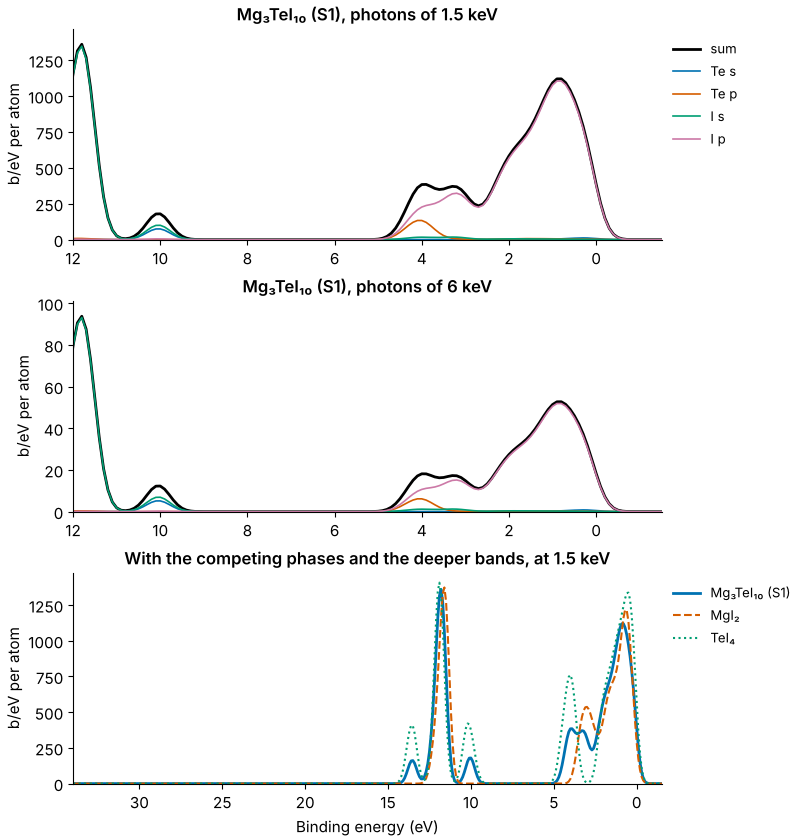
The valence photoemission of Mg3TeI10 (S1) in r²SCAN without spin–orbit coupling, by orbital at two photon energies, and beside its competing phases. Each crystal's energies are counted from its own valence top, or Fermi level if it has no gap, and lines are drawn 0.6 eV wide. The first two panels are scaled to the upper band, so a deeper peak may run off them.

## Wall times

Each is the whole time from the start to the converged result. Like runs can differ several times over from one machine to another.

```
VASP, r²SCAN, valence states, Mg3TeI10 (S1), 28 atoms, 500 eV, 4×3×2 k-points: 2.9 min on 60 virtual CPU cores (AMD EPYC)
VASP, LAK, valence states, Mg3TeI10 (S1), 28 atoms, 500 eV, 4×3×2 k-points: 2.9 min on 60 virtual CPU cores (Intel(R) Xeon(R) Processor)
VASP, r²SCAN, valence states, MgI2, 3 atoms, 500 eV, 8×8×4 k-points: 0.27 min on 16 virtual CPU cores (AMD EPYC)
VASP, LAK, valence states, MgI2, 3 atoms, 500 eV, 8×8×4 k-points: 0.33 min on 16 virtual CPU cores (AMD EPYC)
VASP, r²SCAN, valence states, TeI4, 80 atoms, 500 eV, 2×2×2 k-points: 19.1 min on 60 virtual CPU cores (AMD EPYC)
VASP, LAK, valence states, TeI4, 80 atoms, 500 eV, 2×2×2 k-points: 45.9 min on 60 virtual CPU cores (AMD EPYC)
```
